# Phonon polaritons: EuAs3W3O18, polymorph S1

The nominal charges in EuAs3W3O18 are Eu +3, As +5, W +6 and O -2.

The modes are from r²SCAN+rVV10 with a Hubbard U of 3.07 eV on Eu, and the response to a field from HSE06, in our DFT code. The log of the vibrations tells of the spins and the U.

Light and a polar vibration of the same frequency mix into a phonon polariton. Its wave vector is k = 2πν√ε(ν), where ε(ν) is ε∞ plus each mode's S/(ν₀² − ν²). The strengths S follow from the Born charges and the modes, and are printed in the log of the infrared spectrum.

With ε∞ of 3.584, 3.747 and 3.426 along x, y and z, and without damping, these give the following. A dash marks a negative permittivity, at which no wave travels. Only the diagonal is used, which is approximate in a crystal of this low symmetry.

| cm⁻¹ | ε xx | ε yy | ε zz | k/2π along x, y, z's fields (cm⁻¹) |
| --- | --- | --- | --- | --- |
| 15.4 | 11.94 | 15.98 | 8.91 | 53 62 46 |
| 30.4 | 12.54 | 16.31 | 9.24 | 108 123 92 |
| 45.4 | 12.54 | 13.11 | 8.59 | 161 164 133 |
| 60.4 | 15.68 | 16.46 | 9.40 | 239 245 185 |
| 75.4 | 29.97 | 17.09 | 9.98 | 413 312 238 |
| 90.4 | 5.82 | 15.99 | 9.05 | 218 361 272 |
| 105.4 | 28.05 | 15.85 | 12.05 | 558 420 366 |
| 120.4 | 13.66 | 16.93 | 15.87 | 445 495 480 |
| 135.4 | 3.57 | 22.75 | 168.24 | 256 646 1756 |
| 150.4 | 61.95 | 20.02 | 406.60 | 1184 673 3033 |
| 165.4 | 1.45 | 31.21 | -4.83 | 199 924 – |
| 180.4 | 9.33 | 23.04 | -0.18 | 551 866 – |
| 195.4 | 2.95 | 31.35 | 5.70 | 336 1094 466 |
| 210.4 | 21.00 | 33.63 | 12.13 | 964 1220 733 |
| 225.4 | 2.72 | 120.76 | 6.09 | 372 2477 556 |
| 240.4 | 4.49 | 36.65 | 7.70 | 509 1455 667 |
| 255.4 | -41.33 | 288.44 | -58.60 | – 4338 – |
| 270.4 | 4.00 | -20.71 | 3.58 | 541 – 512 |
| 285.4 | 3.72 | -0.05 | -5.34 | 551 – – |
| 300.4 | 1.64 | -8.69 | -10.06 | 384 – – |
| 315.4 | 6.91 | -5.65 | 10.27 | 829 – 1011 |
| 330.4 | 7.21 | -2.58 | -0.28 | 887 – – |
| 345.4 | 13.48 | -2.98 | 3.31 | 1268 – 628 |
| 360.4 | -4.69 | -1.85 | -50.62 | – – – |
| 375.4 | 6.48 | 0.47 | 2.67 | 956 258 613 |
| 390.4 | 9.44 | 2.14 | 5.94 | 1199 571 951 |
| 405.4 | -5.36 | -4.25 | -3.63 | – – – |
| 420.4 | 2.90 | 3.76 | 2.06 | 716 816 604 |
| 435.4 | 4.42 | -0.72 | 7.23 | 915 – 1171 |
| 450.4 | 4.97 | 2.27 | 1.65 | 1004 678 578 |
| 465.4 | 5.94 | 3.04 | 1.91 | 1134 811 644 |
| 480.4 | 9.73 | 5.02 | 3.28 | 1499 1076 870 |
| 495.4 | -5.71 | -17.29 | 0.80 | – – 444 |
| 510.4 | -19.15 | -4.44 | 1.68 | – – 662 |
| 525.4 | 3.65 | 2.68 | 3.39 | 1004 860 968 |
| 540.4 | 132.83 | 5.70 | 13.95 | 6228 1291 2019 |
| 555.4 | 0.52 | 4.63 | 3.83 | 399 1195 1087 |
| 570.4 | -0.92 | 3.86 | 3.40 | – 1121 1052 |
| 585.4 | 1.03 | 4.67 | 3.81 | 595 1265 1143 |
| 600.4 | 1.93 | 5.22 | 4.07 | 835 1372 1211 |
| 615.4 | 2.52 | 5.76 | 4.29 | 977 1477 1275 |
| 630.4 | 2.97 | 6.33 | 4.51 | 1087 1586 1338 |
| 645.4 | 3.35 | 6.98 | 4.73 | 1181 1705 1403 |
| 660.4 | 3.68 | 7.76 | 4.97 | 1268 1840 1472 |
| 675.4 | 4.00 | 8.76 | 5.24 | 1352 1999 1547 |
| 690.4 | 4.33 | 10.14 | 5.59 | 1436 2199 1632 |
| 705.4 | 4.68 | 12.29 | 6.06 | 1525 2473 1736 |
| 720.4 | 5.11 | 16.51 | 6.99 | 1629 2927 1905 |
| 735.4 | 4.83 | -143.53 | 1.59 | 1617 – 929 |
| 750.4 | 6.14 | 48.32 | 6.88 | 1859 5216 1969 |
| 765.4 | 6.05 | -58.59 | 7.59 | 1883 – 2108 |
| 780.4 | 7.37 | -5.43 | 9.73 | 2119 – 2435 |
| 795.4 | 10.18 | 39.05 | 16.09 | 2538 4970 3190 |
| 810.4 | 14.00 | -2.50 | 15.96 | 3033 – 3238 |
| 825.4 | -6.65 | -23.67 | -12.98 | – – – |
| 840.4 | 6.79 | -5.52 | 0.48 | 2189 – 582 |
| 855.4 | 19.96 | -1.82 | 4.50 | 3822 – 1814 |
| 870.4 | 118.42 | -5.78 | 9.19 | 9472 – 2639 |
| 885.4 | -7.40 | -1.24 | -188.55 | – – – |
| 900.4 | 13.08 | -4.99 | -2.92 | 3256 – – |
| 915.4 | -9.05 | 2.60 | -6.55 | – 1477 – |
| 930.4 | -3.35 | -2.28 | 0.04 | – – 185 |
| 945.4 | -1.39 | -0.11 | -2.87 | – – – |
| 960.4 | 1.72 | -0.89 | 4.41 | 1260 – 2017 |
| 975.4 | 0.34 | 2.40 | -1.51 | 572 1511 – |
| 990.4 | -1.01 | -0.05 | -0.46 | – – – |
| 1005.4 | 0.20 | 1.28 | 0.31 | 453 1136 556 |
| 1020.4 | 0.68 | 0.77 | 0.90 | 843 893 966 |
| 1035.4 | 0.91 | -12.07 | -0.12 | 990 – – |
| 1050.4 | 1.21 | 0.35 | 0.97 | 1156 619 1033 |
| 1065.4 | 1.41 | 0.82 | 1.25 | 1266 964 1191 |
| 1080.4 | 1.58 | 1.08 | 1.45 | 1357 1123 1299 |
| 1095.4 | 1.72 | 1.27 | 1.60 | 1436 1235 1387 |
| 1110.4 | 1.84 | 1.43 | 1.73 | 1506 1326 1462 |
| 1125.4 | 1.95 | 1.56 | 1.85 | 1570 1405 1529 |
| 1140.4 | 2.04 | 1.67 | 1.94 | 1629 1475 1590 |
| 1155.4 | 2.12 | 1.78 | 2.03 | 1684 1540 1646 |
| 1170.4 | 2.20 | 1.87 | 2.11 | 1736 1600 1699 |
| 1185.4 | 2.27 | 1.95 | 2.18 | 1785 1656 1749 |
| 1200.4 | 2.33 | 2.03 | 2.24 | 1832 1710 1796 |
| 1215.4 | 2.39 | 2.10 | 2.30 | 1878 1761 1842 |
| 1230.4 | 2.44 | 2.16 | 2.35 | 1922 1810 1885 |
| 1245.4 | 2.49 | 2.22 | 2.40 | 1964 1858 1928 |
| 1260.4 | 2.53 | 2.28 | 2.44 | 2006 1904 1969 |
| 1275.4 | 2.57 | 2.33 | 2.48 | 2046 1948 2009 |
| 1290.4 | 2.61 | 2.38 | 2.52 | 2085 1992 2048 |
| 1305.4 | 2.65 | 2.43 | 2.55 | 2124 2035 2086 |

Where some of the whole tensor's principal values are negative and others positive the crystal is hyperbolic, and guides light on cones. These are the ranges over which the number of negative values stays the same, leaving out those narrower than 3 cm⁻¹:

| From (cm⁻¹) | To (cm⁻¹) | Signs |
| --- | --- | --- |
| 127 | 134 | one principal value negative |
| 140 | 143 | one principal value negative |
| 154 | 162 | one principal value negative |
| 185 | 191 | one principal value negative |
| 211 | 214 | one principal value negative |
| 220 | 225 | one principal value negative |
| 246 | 252 | one principal value negative |
| 258 | 262 | two negative |
| 262 | 266 | one principal value negative |
| 266 | 269 | two negative |
| 277 | 280 | one principal value negative |
| 280 | 284 | one principal value negative |
| 292 | 299 | one principal value negative |
| 302 | 310 | one principal value negative |
| 312 | 317 | one principal value negative |
| 321 | 331 | two negative |
| 336 | 341 | one principal value negative |
| 343 | 351 | one principal value negative |
| 353 | 358 | one principal value negative |
| 369 | 372 | one principal value negative |
| 385 | 388 | one principal value negative |
| 402 | 405 | one principal value negative |
| 409 | 412 | two negative |
| 413 | 419 | one principal value negative |
| 428 | 437 | one principal value negative |
| 443 | 448 | one principal value negative |
| 458 | 462 | one principal value negative |
| 494 | 497 | two negative |
| 512 | 519 | one principal value negative |
| 542 | 555 | one principal value negative |
| 562 | 576 | one principal value negative |
| 761 | 785 | one principal value negative |
| 799 | 805 | one principal value negative |
| 805 | 808 | two negative |
| 824 | 844 | two negative |
| 844 | 857 | one principal value negative |
| 866 | 872 | one principal value negative |
| 872 | 885 | two negative |
| 887 | 892 | two negative |
| 893 | 899 | one principal value negative |
| 899 | 906 | two negative |
| 909 | 922 | two negative |
| 922 | 925 | all three negative |
| 933 | 937 | two negative |
| 937 | 946 | all three negative |
| 946 | 953 | one principal value negative |
| 953 | 963 | two negative |
| 963 | 966 | all three negative |
| 967 | 973 | two negative |
| 974 | 978 | one principal value negative |
| 979 | 983 | two negative |
| 984 | 991 | all three negative |
| 991 | 994 | two negative |
| 995 | 999 | one principal value negative |
| 1010 | 1014 | one principal value negative |
| 1036 | 1045 | one principal value negative |

A flat face binds a surface polariton near where ε rises through −1, and a small sphere resonates where it rises through −2. Taking each axis as if it were isotropic, and leaving out crossings that lie within 1 cm⁻¹ of a mode with strength along that axis:

| Axis | ε = −1 (cm⁻¹) | ε = −2 (cm⁻¹) |
| --- | --- | --- |
| x | 81, 86, 89, 111, 133, 160, 164, 190, 212, 224, 234, 268, 276, 352, 362, 383, 407, 413, 427, 440, 497, 517, 554, 570, 828, 891, 949, 969, 990 | 81, 86, 110, 133, 159, 189, 212, 223, 233, 268, 276, 352, 362, 383, 406, 412, 427, 496, 516, 552, 567, 827, 890, 935, 941, 966, 987 |
| y | 228, 236, 252, 288, 331, 341, 353, 362, 372, 387, 393, 435, 499, 507, 511, 737, 755, 784, 811, 816, 821, 858, 887, 904, 908, 940, 960, 984, 1012, 1040 | 228, 236, 252, 288, 331, 340, 348, 360, 371, 386, 433, 498, 507, 737, 755, 783, 810, 816, 821, 881, 902, 931, 936, 957, 982, 1011, 1038 |
| z | 129, 152, 154, 167, 180, 208, 212, 222, 246, 261, 267, 286, 292, 301, 312, 330, 335, 365, 406, 413, 445, 458, 494, 542, 735, 808, 817, 836, 887, 901, 926, 929, 951, 979, 986, 1034 | 129, 152, 154, 166, 180, 207, 221, 246, 260, 267, 286, 292, 301, 312, 329, 364, 406, 412, 444, 457, 494, 734, 807, 817, 834, 887, 901, 924, 948, 973, 1033 |

With a break of under 0.5 cm⁻¹ taken as none, the widest band in which ε is under −1 is 905.1–936.1 cm⁻¹ along x, 823.6–857.8 cm⁻¹ along y and 905.1–925.8 cm⁻¹ along z. Such a band can end within 1 cm⁻¹ of a mode, and so at a crossing that the table leaves out.

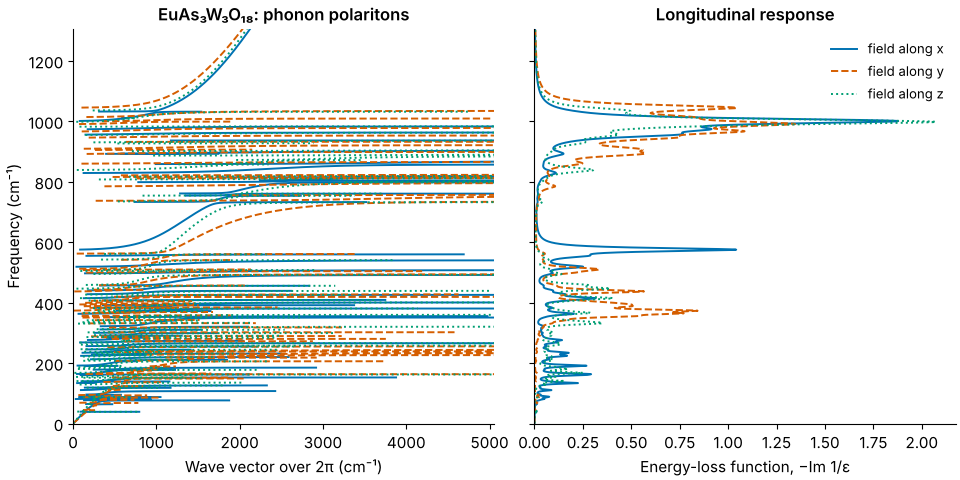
Left: the dispersion of light in polymorph S1 of EuAs3W3O18, without damping, for a field along each Cartesian axis. No wave travels where a curve is missing. Right: the energy-loss function with the assumed widths, which peaks at the longitudinal frequencies.

The widest ranges over which it is hyperbolic without a break, on a grid with steps of 0.22 cm⁻¹, are 812–860, 761–785 and 866–885 cm⁻¹.
